# The electronic properties of each polymorph of TaVAu2O6

The nominal charges in TaVAu2O6 are Ta +5, V +5, Au +1 and O -2. A search with a learned interatomic potential found its low states, of which a few were chosen to stand for the rest. The states were relaxed in DFT (VASP 6.6.1, r²SCAN+rVV10, PAW, a cutoff of 600 eV, no spin-orbit coupling and no U), keeping their symmetry. They were picked by the potential's energies, as the lowest states of the close polymorphs and of some unlike ones, with samples of the orderings, so some low states are left out. The relaxations used a coarser k-mesh than the final energies and bands. A structure is given by its space group, its conventional cell in Å and degrees, and one atom of each site, with its Wyckoff position and fractional coordinates. Wave vectors and meshes refer to the primitive cell that was calculated, which isn't always the one printed. An atom's neighbours are those within 1.2 times the distance of its nearest, with each distance scaled by the two atoms' covalent radii, and any within the sum of those radii.

The states, with their space group (at a looser tolerance than in the listed structures), their energy in meV per atom above the lowest in DFT and in the learned potential, their volume in Å³/atom, and their r²SCAN+rVV10 gap in eV:
F2-1 (one ordering of polymorph F2), C2/m: 0.0, +0.9, 13.32, 0.83 (1.53 in the hybrid)
F3-1 (one ordering of polymorph F3), C2: +1.4, +0.9, 13.38, 1.02 (1.74 in the hybrid)
F1-1 (one ordering of polymorph F1), P-1: +1.8, 0.0, 13.31, 1.04 (1.79 in the hybrid)
S6 (an ordered state), Cm: +6.3, +5.9, 13.40, 1.01 (1.73 in the hybrid)
S9 (an ordered state), P21/m: +8.3, +7.5, 13.19, 0.86 (1.57 in the hybrid)
S8 (an ordered state), Pmmn: +8.4, +7.4, 13.14, 0.97 (1.66 in the hybrid)
S12 (an ordered state), Pm: +9.9, +8.7, 13.31, 1.06 (1.76 in the hybrid)
S11 (an ordered state), P1: +10.7, +8.6, 13.30, 1.16 (1.90 in the hybrid)
S37 (an ordered state of polymorph S39), Pna21: +17.3, +15.0, 12.62, 0.64 (1.31 in the hybrid)
F1-SQS (a special quasirandom structure of polymorph F1), P1: +77.1, +71.7, 13.17, 0.29 (0.94 in the hybrid)
The hybrid's share of exact exchange is 1/ε∞. For F1-1, S6, S37, F1-SQS, F3-1, S9, S8, S12 and S11 it was taken from another low structure's ε∞. Any other ordering takes its framework's.

The polymorphs in DFT, with the static energy of the lowest state calculated for each, in meV per atom above the lowest of all and then against the competing mixture:
F2: 0.0, +51.8
F3: +1.4, +53.2
F1: +1.8, +53.6
S6: +6.3, +58.0
S9: +8.3, +60.1
S8: +8.4, +60.2
S12: +9.9, +61.6
S11: +10.7, +62.5
S39: +17.3, +69.1
In static DFT TaVAu2O6 lies 51.8 meV/atom above Au2O3, Au and TaVO5, which are DFT's lowest mixture of the solids that the potential put in a mixture at any temperature. With the potential's free energies shifted by DFT, the lowest polymorph with DFT and its free energy above the products in meV per atom are F2 at +53.3 at 100 K, F2 at +60.6 at 300 K, F2 at +77.5 at 450 K, F2 at +94.2 at 600 K and F2 at +127.1 at 900 K. On that basis, at 100 K TaVAu2O6 is unstable, and would split into Au, Au2O3 and TaVO5; at 300, 450, 600 and 900 K it is unstable, and would split into Au, TaVO5 and O2 gas.

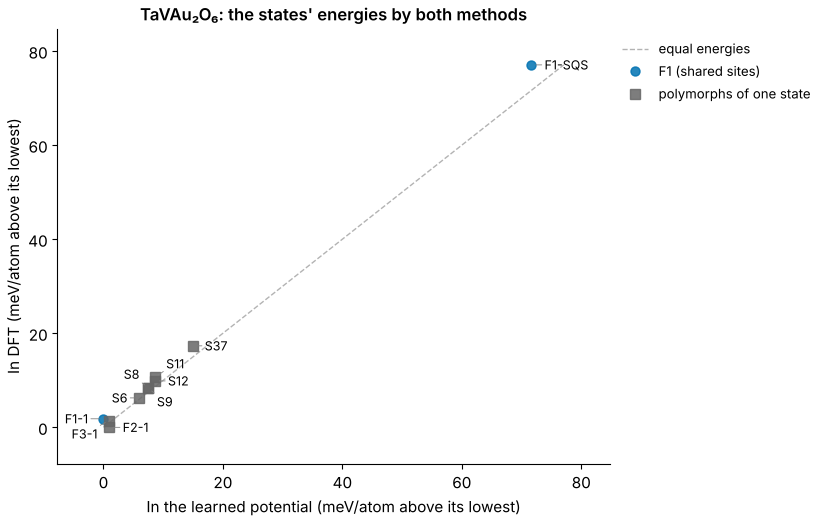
The static energies of the 10 states relaxed in r²SCAN+rVV10 against the learned potential's, by polymorph. DFT puts F2-1 lowest, and the potential's lowest of these, F1-1, 1.8 meV/atom above it. After a common shift the two differ by 1.6 meV/atom, as a root mean square.

## Each polymorph's properties

The polymorphs' properties are for static structures, with no thermal expansion and no shift of the gap by vibrations.

Polymorph F2, from its one ordering with a weight in DFT, F2-1:
volume: 13.32 Å³/atom
r²SCAN+rVV10 gap: 0.831 eV
r²SCAN+rVV10 direct gap: 0.831 eV
gap in the hybrid: 1.530 eV
mean inverse hole mass: 2.60 per electron mass
mean inverse electron mass: 1.04 per electron mass
framework's ε∞: 8.01

Polymorph F1, from its one ordering with a weight in DFT, F1-1:
volume: 13.31 Å³/atom
r²SCAN+rVV10 gap: 1.036 eV
r²SCAN+rVV10 direct gap: 1.168 eV
gap in the hybrid: 1.788 eV
mean inverse hole mass: 2.33 per electron mass
mean inverse electron mass: 0.85 per electron mass

Polymorph S6, which is taken as one ordered structure:
volume: 13.40 Å³/atom
r²SCAN+rVV10 gap: 1.013 eV
r²SCAN+rVV10 direct gap: 1.013 eV
gap in the hybrid: 1.728 eV
mean inverse hole mass: 1.16 per electron mass
mean inverse electron mass: 0.33 per electron mass

Polymorph S9, which is taken as one ordered structure:
volume: 13.19 Å³/atom
r²SCAN+rVV10 gap: 0.860 eV
r²SCAN+rVV10 direct gap: 1.141 eV
gap in the hybrid: 1.572 eV
mean inverse hole mass: 2.77 per electron mass
mean inverse electron mass: 0.46 per electron mass

Polymorph S8, which is taken as one ordered structure:
volume: 13.14 Å³/atom
r²SCAN+rVV10 gap: 0.970 eV
r²SCAN+rVV10 direct gap: 0.970 eV
gap in the hybrid: 1.665 eV
mean inverse hole mass: 1.57 per electron mass
mean inverse electron mass: 0.53 per electron mass

Polymorph S12, which is taken as one ordered structure:
volume: 13.31 Å³/atom
r²SCAN+rVV10 gap: 1.059 eV
r²SCAN+rVV10 direct gap: 1.118 eV
gap in the hybrid: 1.756 eV
mean inverse hole mass: 1.00 per electron mass
mean inverse electron mass: 0.30 per electron mass

Polymorph S11, which is taken as one ordered structure:
volume: 13.30 Å³/atom
r²SCAN+rVV10 gap: 1.155 eV
r²SCAN+rVV10 direct gap: 1.175 eV
gap in the hybrid: 1.904 eV
mean inverse hole mass: 0.71 per electron mass
mean inverse electron mass: 0.22 per electron mass

Polymorph S39, which is taken as one ordered structure, from its state S37:
volume: 12.62 Å³/atom
r²SCAN+rVV10 gap: 0.645 eV
r²SCAN+rVV10 direct gap: 0.829 eV
gap in the hybrid: 1.306 eV
mean inverse hole mass: 1.45 per electron mass
mean inverse electron mass: 0.72 per electron mass

The mean density of states of polymorph F1 at 300 K, per eV and atom, every 0.2 eV from -8 eV, with each ordering's valence top or Fermi level at 0:
0.00 0.07 0.33 0.68 0.68 0.74 0.52 0.51 0.83 0.78 0.77 0.76 0.85 1.09 1.11 1.17 0.98 1.02 0.92 0.92 1.18 1.07 0.97 1.07 1.00 0.99 0.82 0.80 0.87 0.98 0.87 0.84 0.51 0.30 0.16 0.04 0.08 0.15 0.28 0.25 0.05 0.00 0.00 0.00 0.00 0.04 0.29 0.44 0.62 0.57 0.23 0.52 0.60 0.52 0.46 0.45 0.68 0.80 0.57 0.44 0.38 0.46 0.30 0.31 0.43 0.41 0.34 0.11 0.06 0.06 0.13 0.10 0.17 0.24 0.19 0.26

The mean density of states of polymorph F1 at 900 K, per eV and atom, every 0.2 eV from -8 eV, with each ordering's valence top or Fermi level at 0:
0.00 0.07 0.33 0.68 0.68 0.74 0.52 0.51 0.83 0.78 0.77 0.76 0.85 1.09 1.11 1.17 0.98 1.02 0.92 0.92 1.18 1.07 0.97 1.07 1.00 0.99 0.82 0.80 0.87 0.98 0.87 0.84 0.51 0.30 0.16 0.04 0.08 0.15 0.28 0.25 0.05 0.00 0.00 0.00 0.00 0.04 0.29 0.44 0.62 0.57 0.23 0.52 0.60 0.52 0.46 0.45 0.68 0.80 0.57 0.44 0.38 0.46 0.30 0.31 0.43 0.41 0.34 0.11 0.06 0.06 0.13 0.10 0.17 0.24 0.19 0.26

The mean density of states of polymorph F2 at 300 K, per eV and atom, every 0.2 eV from -8 eV, with each ordering's valence top or Fermi level at 0:
0.02 0.22 0.54 0.56 0.70 0.56 0.45 0.69 0.99 0.79 0.83 0.78 0.82 1.12 1.20 1.21 0.92 0.93 0.94 1.13 0.98 1.01 1.01 1.03 0.97 0.99 1.09 0.98 0.85 0.74 0.57 0.60 0.51 0.34 0.09 0.07 0.13 0.30 0.22 0.08 0.03 0.00 0.00 0.00 0.00 0.12 0.46 0.49 0.68 0.51 0.32 0.42 0.60 0.50 0.38 0.46 0.79 0.59 0.58 0.45 0.45 0.45 0.21 0.37 0.51 0.41 0.16 0.07 0.08 0.12 0.10 0.14 0.17 0.24 0.24

The mean density of states of polymorph F2 at 900 K, per eV and atom, every 0.2 eV from -8 eV, with each ordering's valence top or Fermi level at 0:
0.02 0.22 0.54 0.56 0.70 0.56 0.45 0.69 0.99 0.79 0.83 0.78 0.82 1.12 1.20 1.21 0.92 0.93 0.94 1.13 0.98 1.01 1.01 1.03 0.97 0.99 1.09 0.98 0.85 0.74 0.57 0.60 0.51 0.34 0.09 0.07 0.13 0.30 0.22 0.08 0.03 0.00 0.00 0.00 0.00 0.12 0.46 0.49 0.68 0.51 0.32 0.42 0.60 0.50 0.38 0.46 0.79 0.59 0.58 0.45 0.45 0.45 0.21 0.37 0.51 0.41 0.16 0.07 0.08 0.12 0.10 0.14 0.17 0.24 0.24

The mean density of states of polymorph F3 at 300 K, per eV and atom, every 0.2 eV from -8 eV, with each ordering's valence top or Fermi level at 0:
0.00 0.10 0.40 0.72 0.61 0.60 0.52 0.52 0.97 0.86 0.76 0.74 0.81 1.04 1.16 1.25 1.05 0.92 0.97 1.07 1.10 0.97 0.95 1.05 1.05 1.04 0.90 0.93 0.81 0.76 0.82 0.80 0.50 0.28 0.13 0.05 0.09 0.23 0.29 0.14 0.03 0.00 0.00 0.00 0.00 0.07 0.38 0.49 0.69 0.47 0.30 0.53 0.53 0.53 0.44 0.51 0.68 0.67 0.55 0.43 0.44 0.51 0.24 0.32 0.45 0.45 0.23 0.07 0.06 0.09 0.10 0.14 0.13

The mean density of states of polymorph F3 at 900 K, per eV and atom, every 0.2 eV from -8 eV, with each ordering's valence top or Fermi level at 0:
0.00 0.10 0.40 0.72 0.61 0.60 0.52 0.52 0.97 0.86 0.76 0.74 0.81 1.04 1.16 1.25 1.05 0.92 0.97 1.07 1.10 0.97 0.95 1.05 1.05 1.04 0.90 0.93 0.81 0.76 0.82 0.80 0.50 0.28 0.13 0.05 0.09 0.23 0.29 0.14 0.03 0.00 0.00 0.00 0.00 0.07 0.38 0.49 0.69 0.47 0.30 0.53 0.53 0.53 0.44 0.51 0.68 0.67 0.55 0.43 0.44 0.51 0.24 0.32 0.45 0.45 0.23 0.07 0.06 0.09 0.10 0.14 0.13

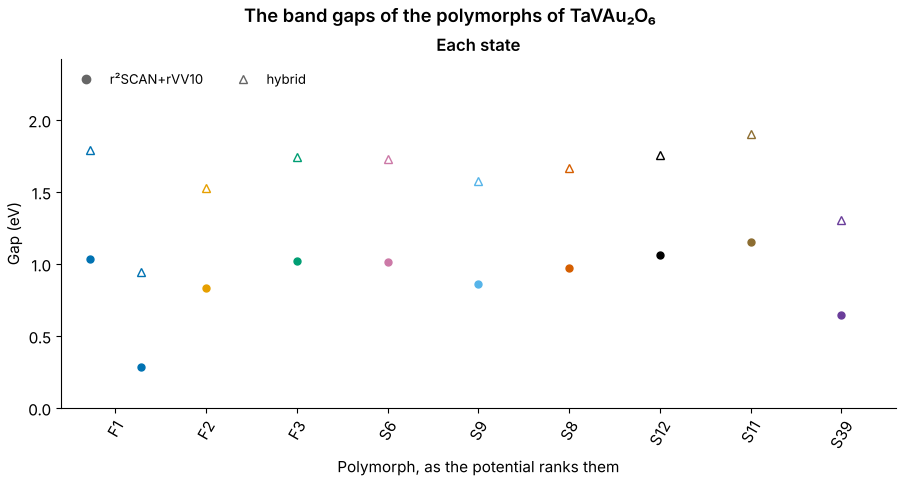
The gaps of each polymorph's states that have DFT, with the hybrid's as triangles; in r²SCAN+rVV10 F1 has 0.29 to 1.04 eV, counting the cell that began quasirandom.

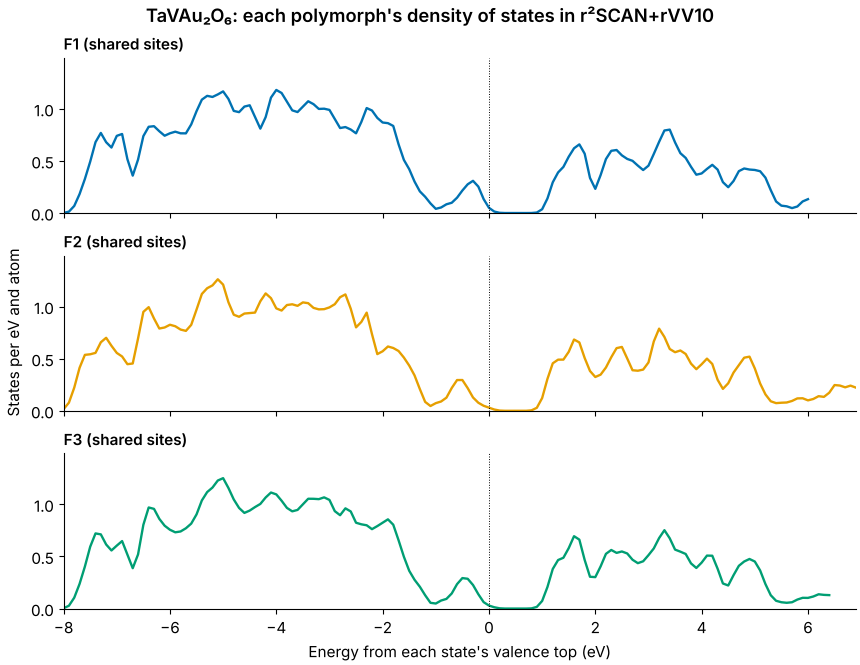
The density of states of F1, F2 and F3, the lowest 3 polymorphs in the potential at 300 K that have DFT. Each state's valence top is put at 0, and each is smeared by 0.1 eV.
